# The orderings of Cd5Bi6PbO18F6 on framework F1

The nominal charges in Cd5Bi6PbO18F6 are Cd +2, Bi +5, Pb +2, O -2 and F -1. This lists ways in which its elements can be arranged on one framework, each relaxed, atoms and cell together. These energies come from a learned interatomic potential, not from DFT, and are for static structures at zero pressure.

Framework F1 was taken from state S1. In its cell of 36 atoms, O and F share sites and Cd, Pb and Bi share sites, which gives 746200224 arrangements. With the shared sites taken as alike it has space group P1, and 1 symmetry operations map the cell on itself. 3047 distinct ones were relaxed. A lattice cluster expansion proposed most of them, by importance sampling, but every energy is the potential's own. In 1631 the atoms left the framework as they relaxed.

The mean cell, in Å and degrees: a 5.702, b 7.824, c 12.466, α 90.5, β 102.8, γ 92.4
Every site is shared.
The shared sites:
1 0.125 0.028 0.950
2 0.620 0.738 0.777
3 0.213 0.496 0.935
4 0.511 0.002 0.530
5 0.598 0.239 0.787
6 0.987 0.746 0.376
7 0.065 0.485 0.637
8 0.953 0.215 0.405
9 0.069 0.940 0.663
10 0.797 0.767 0.099
11 0.370 0.947 0.233
12 0.703 0.250 0.089
13 0.663 0.774 0.256
14 0.109 0.700 0.214
15 0.745 0.231 0.527
16 0.760 0.017 0.722
17 0.993 0.504 0.450
18 0.924 0.384 0.772
19 0.843 0.198 0.944
20 0.250 0.164 0.596
21 0.617 0.540 0.030
22 0.222 0.972 0.375
23 0.665 0.152 0.256
24 0.316 0.953 0.826
25 0.393 0.500 0.788
26 0.177 0.341 0.236
27 0.852 0.912 0.486
28 0.492 0.587 0.435
29 0.038 0.013 0.117
30 0.359 0.413 0.217
31 0.896 0.702 0.689
32 0.472 0.935 0.065
33 0.919 0.781 0.940
34 0.338 0.782 0.612
35 0.359 0.249 0.965
36 0.491 0.475 0.504

Each line gives the elements on the shared sites in that order, the space group before relaxing if it isn't P1, the number of arrangements that symmetry makes the same as this one, the relaxed volume in Å³/atom, and the energy in meV per atom above the lowest state of Cd5Bi6PbO18F6 that the search found. These are the 100 lowest of the 3047, in no order.

Pb Bi Bi Cd Bi Cd Bi Cd Bi Cd Cd Bi F F F O F O O O F O F O O O O O O O O O O O O O, ×1, 14.94, +18.8
Bi Cd Bi Cd Bi Cd Bi Bi Pb Cd Cd Bi F F F O F O O O F O F O O O O O O O O O O O O O, ×1, 15.24, +1.6
Pb Bi Cd Cd Cd Bi Bi Cd Bi Bi Cd Bi F F F O F O O O F O F O O O O O O O O O O O O O, ×1, 15.13, +17.9, left the framework
Pb Cd Bi Cd Bi Cd Bi Bi Bi Cd Cd Bi F F F O F O O O F O O O O O O O F O O O O O O O, ×1, 15.08, +14.1
Pb Bi Bi Cd Cd Bi Cd Cd Bi Bi Cd Bi O F F O F F O O F O F O O O O O O O O O O O O O, ×1, 15.17, +6.6
Pb Bi Bi Cd Cd Bi Bi Cd Bi Cd Cd Bi F F F O F O O O O O F O O O O O F O O O O O O O, ×1, 15.01, +18.7
Pb Bi Bi Cd Cd Bi Cd Cd Bi Bi Cd Bi O F F O F O O O F O F O O O O O O O F O O O O O, ×1, 15.10, +17.4
Pb Bi Bi Cd Cd Bi Bi Cd Bi Cd Cd Bi F F F O F F O O O O F O O O O O O O O O O O O O, ×1, 15.23, +15.0
Pb Cd Bi Cd Bi Cd Bi Bi Bi Cd Cd Bi F F F O F F O O F O O O O O O O O O O O O O O O, ×1, 15.22, +12.6
Cd Bi Bi Cd Bi Bi Cd Cd Pb Bi Cd Bi O F F O F O O O F O F O O O O O O O O O O O F O, ×1, 15.00, +14.4, left the framework
Pb Bi Bi Cd Bi Cd Cd Bi Bi Cd Cd Bi F F F O F O O O F O F O O O O O O O O O O O O O, ×1, 15.09, +13.6
Pb Cd Bi Cd Cd Bi Bi Cd Bi Bi Cd Bi F F F O F O O O F O F O O O O O O O O O O O O O, ×1, 15.07, +10.8
Pb Bi Bi Cd Cd Bi Bi Cd Bi Cd Cd Bi O F F O F O O O F O F O O O O O F O O O O O O O, ×1, 15.09, +10.8
Pb Bi Bi Cd Cd Bi Cd Cd Bi Bi Cd Bi F F F O F F O O O O F O O O O O O O O O O O O O, ×1, 15.18, +17.5
Pb Bi Bi Cd Cd Bi Cd Bi Bi Cd Cd Bi O F F O F F O O F O F O O O O O O O O O O O O O, ×1, 15.52, +19.0
Pb Cd Bi Cd Bi Cd Bi Bi Bi Cd Cd Bi F F F O F F O O O O F O O O O O O O O O O O O O, ×1, 15.28, +16.4
Pb Cd Bi Cd Bi Cd Bi Bi Bi Cd Cd Bi F F F O F O F O F O O O O O O O O O O O O O O O, ×1, 15.22, +15.6
Pb Cd Bi Cd Bi Bi Bi Cd Bi Cd Cd Bi F F O O F O O O F O F O O O O O F O O O O O O O, ×1, 14.97, +16.4, left the framework
Pb Bi Bi Cd Cd Bi Bi Cd Bi Cd Cd Bi O F F O F F O O F O F O O O O O O O O O O O O O, ×1, 15.14, +14.0
Pb Bi Bi Cd Cd Bi Cd Cd Bi Bi Cd Bi F F F O F O O O O O F O O O O O O O F O O O O O, ×1, 15.27, +14.3, left the framework
Pb Cd Bi Cd Bi Cd Bi Bi Bi Cd Cd Bi F F F O F O O O O O F O O O O O F O O O O O O O, ×1, 15.19, +13.1
Bi Bi Bi Cd Bi Cd Cd Bi Pb Cd Cd Bi F F F O F O O O F O F O O O O O O O O O O O O O, ×1, 15.26, +15.2
Pb Bi Bi Cd Cd Bi Cd Cd Bi Bi Cd Bi O F F O F O O O F O F O F O O O O O O O O O O O, ×1, 15.25, +11.3
Pb Cd Bi Cd Bi Cd Bi Bi Bi Cd Cd Bi F F F O F O O F F O O O O O O O O O O O O O O O, ×1, 15.14, +17.5
Pb Bi Cd Cd Bi Cd Bi Bi Bi Cd Cd Bi F F F O F O O O F O F O O O O O O O O O O O O O, ×1, 15.19, +18.3
Pb Cd Bi Cd Bi Cd Bi Bi Bi Cd Cd Bi F F F O F O O O O O F O O O O O O O O O F O O O, ×1, 15.38, +16.9
Cd Bi Bi Cd Bi Bi Cd Cd Bi Pb Cd Bi O F F O F O O O F O F O F O O O O O O O O O O O, ×1, 15.00, +16.5
Pb Bi Bi Cd Bi Cd Cd Bi Bi Cd Cd Bi F F F O F F O O F O O O O O O O O O O O O O O O, ×1, 15.40, +17.6
Cd Bi Bi Cd Bi Bi Cd Cd Bi Pb Cd Bi F F F O F O O O F O F O O O O O O O O O O O O O, ×1, 15.12, +17.4
Pb Bi Bi Cd Cd Bi Cd Cd Bi Bi Cd Bi F F F O F O O O F O F O O O O O O O O O O O O O, ×1, 15.13, +14.8
Pb Cd Bi Cd Bi Bi Cd Cd Bi Bi Cd Bi O F F O F O O O F O F O O O O O O O O O O F O O, ×1, 15.00, +17.1, left the framework
Pb Cd Bi Cd Bi Cd Bi Bi Bi Cd Cd Bi F F F O F O O O F O F O O O O O O O O O O O O O, ×1, 15.20, 0.0
Pb Cd Bi Cd Bi Cd Bi Bi Bi Cd Cd Bi F F O O F O O O F O F O O O O F O O O O O O O O, ×1, 15.20, +2.5, left the framework
Cd Pb Cd Cd Bi Cd Bi Bi Bi Bi Cd Bi F F F O F O O O F O F O O O O O O O O O O O O O, ×1, 15.31, +17.9, left the framework
Pb Cd Bi Cd Cd Bi Bi Cd Bi Bi Cd Bi F F F O F F O O O O F O O O O O O O O O O O O O, ×1, 14.90, +15.5, left the framework
Pb Bi Bi Cd Cd Bi Bi Cd Bi Cd Cd Bi F F F O F O O O F O F O O O O O O O O O O O O O, ×1, 15.13, +4.5
Cd Pb Bi Bi Bi Cd Bi Bi Cd Cd Cd Bi F F O O F O O O F O F O O O O O F O O O O O O O, ×1, 15.16, +17.5
Pb Bi Bi Cd Cd Cd Bi Bi Bi Cd Cd Bi F F O O F O O O F F F O O O O O O O O O O O O O, ×1, 15.27, +18.8
Pb Bi Bi Cd Cd Bi Cd Bi Bi Cd Cd Bi F F F O F O O O F O F O O O O O O O O O O O O O, ×1, 15.36, +14.2
Pb Cd Bi Cd Bi Cd Bi Bi Bi Cd Cd Bi F F F O F O O O F O O O O O O O O O O O F O O O, ×1, 15.22, +11.1
Pb Cd Bi Cd Bi Cd Bi Bi Bi Cd Cd Bi F F F O F O O O F F O O O O O O O O O O O O O O, ×1, 15.15, +12.6
Pb Bi Cd Cd Bi Cd Cd Bi Bi Bi Cd Bi F F F O F O O O F O F O O O O O O O O O O O O O, ×1, 15.07, +16.8, left the framework
Bi Bi Bi Cd Cd Cd Bi Bi Pb Cd Cd Bi F F F O F O O O F O F O O O O O O O O O O O O O, ×1, 15.14, +11.0
Pb Bi Bi Cd Bi Bi Cd Cd Bi Cd Cd Bi F F F O F O O F O O F O O O O O O O O O O O O O, ×1, 15.38, +15.4
Pb Bi Bi Cd Bi Cd Cd Bi Bi Cd Cd Bi F F F O F O O O F O O O O O O O O O O O O F O O, ×1, 15.39, +18.1
Cd Pb Bi Cd Bi Bi Cd Cd Bi Bi Cd Bi F F F O F O O O F O F O O O O O O O O O O O O O, ×1, 15.00, +14.4, left the framework
Pb Cd Bi Cd Bi Cd Bi Bi Bi Bi Cd Cd F F F O F O O O F O F O O O O O O O O O O O O O, ×1, 15.39, +17.8
Pb Cd Bi Cd Bi Bi Bi Cd Bi Cd Cd Bi F F F O F O O O O O F O O O O O F O O O O O O O, ×1, 14.97, +15.4
Cd Bi Bi Cd Pb Cd Cd Bi Bi Bi Cd Bi F F F O F O O O F O F O O O O O O O O O O O O O, ×1, 15.03, +16.1, left the framework
Pb Bi Bi Cd Cd Cd Bi Bi Bi Cd Cd Bi F F F O F O O O F O O O O O O O F O O O O O O O, ×1, 15.05, +17.0
Pb Bi Bi Cd Cd Bi Cd Cd Bi Cd Bi Bi O F F O F F O O F O F O O O O O O O O O O O O O, ×1, 15.21, +15.3
Pb Cd Bi Cd Bi Bi Cd Cd Bi Bi Cd Bi F O F O F O O O F O F O O O O O O O F O O O O O, ×1, 14.99, +18.6, left the framework
Pb Bi Bi Cd Cd Cd Bi Bi Bi Cd Cd Bi F F F O F F O O F O O O O O O O O O O O O O O O, ×1, 15.12, +17.2
Pb Cd Bi Cd Bi Bi Bi Cd Bi Cd Cd Bi F F F O F F O O O O F O O O O O O O O O O O O O, ×1, 15.18, +16.2
Pb Bi Bi Cd Bi Cd Bi Bi Cd Cd Cd Bi F F F O F O O O F O F O O O O O O O O O O O O O, ×1, 15.22, +15.7
Pb Cd Bi Cd Bi Bi Cd Cd Bi Bi Cd Bi O F F O F O O O F O F O O O O O O O F O O O O O, ×1, 14.96, +13.0, left the framework
Pb Bi Bi Cd Bi Bi Cd Cd Bi Cd Cd Bi F F F O F O O O O O F O F O O O O O O O O O O O, ×1, 15.22, +14.2
Cd Bi Cd Cd Bi Bi Bi Cd Bi Pb Cd Bi O F F O F O O O F O F O O O O O O O O O O O F O, ×1, 15.23, +14.5
Cd Cd Bi Cd Bi Bi Bi Cd Pb Bi Cd Bi O F F O F O O F O O F O O O O O F O O O O O O O, ×1, 15.13, +18.2
Cd Cd Bi Cd Bi Cd Bi Bi Bi Pb Cd Bi F F F O F O O O F O F O O O O O O O O O O O O O, ×1, 15.27, +16.6
Pb Cd Bi Cd Bi Bi Bi Cd Bi Cd Cd Bi O F F O F O O O F O F O O O O O F O O O O O O O, ×1, 15.06, +8.6
Pb Bi Bi Cd Cd Cd Bi Bi Bi Cd Cd Bi F F F O F O F O F O O O O O O O O O O O O O O O, ×1, 15.17, +12.2
Pb Cd Bi Cd Cd Cd Bi Bi Bi Bi Cd Bi F F F O F O O O F O F O O O O O O O O O O O O O, ×1, 15.08, +12.2
Pb Bi Bi Cd Bi Bi Cd Cd Bi Cd Cd Bi F F F O F O O O F O F O O O O O O O O O O O O O, ×1, 15.03, +3.4
Bi Bi Bi Cd Cd Bi Cd Cd Bi Pb Cd Bi F F F O F F O O O O F O O O O O O O O O O O O O, ×1, 15.03, +18.3
Pb Bi Bi Cd Bi Cd Cd Bi Bi Cd Cd Bi F F F O F O O O O O F O O O O O O O O O O F O O, ×1, 15.37, +18.3
Pb Bi Bi Cd Cd Bi Cd Bi Bi Cd Cd Bi F F O O F F O O F O F O O O O O O O O O O O O O, ×1, 15.54, +13.2, left the framework
Pb Bi Bi Cd Bi Bi Cd Cd Bi Cd Cd Bi O F F O F O O O F O F O F O O O O O O O O O O O, ×1, 15.05, +17.5
Pb Bi Bi Cd Cd Cd Bi Bi Bi Cd Cd Bi F F F O F O O O O O F O O O O O F O O O O O O O, ×1, 15.17, +18.0, left the framework
Pb Bi Bi Cd Cd Bi Bi Cd Bi Bi Cd Cd F F F O F O O O F O F O O O O O O O O O O O O O, ×1, 15.21, +15.4, left the framework
Bi Cd Bi Cd Pb Cd Bi Bi Bi Cd Cd Bi F F F O F O O O F O F O O O O O O O O O O O O O, ×1, 15.26, +16.4
Pb Bi Bi Cd Cd Bi Cd Cd Bi Cd Bi Bi O F F O F O O O F O F O F O O O O O O O O O O O, ×1, 15.12, +15.6
Pb Cd Bi Cd Bi Cd Bi Bi Bi Cd Cd Bi F F F O F O O O F O O O O O O O O O O O O F O O, ×1, 15.05, +14.7
Pb Bi Cd Cd Bi Bi Cd Cd Bi Bi Cd Bi F F F O F O O O F O F O O O O O O O O O O O O O, ×1, 15.07, +18.0, left the framework
Bi Cd Bi Cd Bi Cd Bi Bi Bi Cd Cd Pb F F F O F O O O F O F O O O O O O O O O O O O O, ×1, 15.24, +14.2
Pb Bi Bi Cd Cd Cd Bi Bi Bi Cd Cd Bi F F F O F O O O O F F O O O O O O O O O O O O O, ×1, 15.29, +16.8
Pb Bi Bi Cd Bi Bi Cd Cd Bi Cd Cd Bi F F F O F F O O O O F O O O O O O O O O O O O O, ×1, 15.31, +15.5
Pb Bi Bi Cd Cd Bi Cd Cd Bi Bi Cd Bi O F F O F O O O F O F O O O O O O O O O O F O O, ×1, 15.32, +18.2
Pb Bi Bi Cd Cd Cd Bi Bi Bi Cd Cd Bi F F F O F O O O F O F O O O O O O O O O O O O O, ×1, 15.18, +9.8
Pb Bi Bi Cd Cd Bi Cd Cd Bi Cd Bi Bi F F F O F O O O F O F O O O O O O O O O O O O O, ×1, 15.12, +14.4
Pb Cd Bi Cd Bi Cd Bi Bi Bi Cd Cd Bi F F F O F O O O F O O O O O O O O O O O O O F O, ×1, 15.05, +13.0
Pb Cd Bi Cd Bi Bi Cd Cd Bi Bi Cd Bi F F F O F O O O F O F O O O O O O O O O O O O O, ×1, 15.00, +15.2, left the framework
Pb Bi Bi Cd Bi Bi Cd Cd Bi Cd Cd Bi O F F O F O O O F O F O O O O O F O O O O O O O, ×1, 15.04, +11.1
Pb Bi Bi Cd Bi Bi Cd Cd Bi Cd Cd Bi O F F O F O O O F O F O O O O O O O F O O O O O, ×1, 15.00, +17.6
Pb Bi Bi Cd Bi Bi Cd Cd Bi Cd Cd Bi F F F O F F O O F O O O O O O O O O O O O O O O, ×1, 15.41, +16.5
Pb Cd Bi Cd Bi Bi Bi Cd Bi Cd Cd Bi F F F O F O O O F O F O O O O O O O O O O O O O, ×1, 14.96, +2.9
Cd Bi Bi Pb Bi Cd Bi Bi Cd Cd Cd Bi F F O O F O O O F O F O O O O O F O O O O O O O, ×1, 15.06, +15.4
Pb Bi Bi Cd Cd Cd Cd Bi Bi Bi Cd Bi F F F O F O O O F O F O O O O O O O O O O O O O, ×1, 15.27, +19.1
Pb Cd Bi Cd Bi Cd Bi Bi Bi Cd Cd Bi F F O O F O O O F O F O O O O O O O O O F O O O, ×1, 15.37, +18.1
Pb Cd Bi Cd Bi Bi Cd Bi Bi Cd Cd Bi F F F O F O O O F O F O O O O O O O O O O O O O, ×1, 15.45, +16.0
Pb Cd Bi Cd Bi Cd Bi Cd Bi Cd Bi Bi F F F O F O O O F O F O O O O O O O O O O O O O, ×1, 14.89, +16.4
Pb Cd Bi Cd Bi Cd Bi Bi Bi Cd Cd Bi F F O O F O O O F F F O O O O O O O O O O O O O, ×1, 15.40, +14.4
Bi Cd Bi Cd Bi Cd Bi Pb Bi Cd Cd Bi F F F O F O O O F O F O O O O O O O O O O O O O, ×1, 15.26, +15.0
Bi Bi Bi Cd Bi Bi Cd Cd Pb Cd Cd Bi F F F O F O O O F O F O O O O O O O O O O O O O, ×1, 15.01, +19.0
Pb Bi Bi Cd Cd Cd Bi Cd Bi Bi Cd Bi F F F O F O O O F O F O O O O O O O O O O O O O, ×1, 15.05, +18.6
Pb Bi Bi Cd Bi Bi Cd Cd Bi Cd Bi Cd F F F O F O O O F O F O O O O O O O O O O O O O, ×1, 15.18, +12.1
Pb Bi Bi Cd Bi Bi Cd Cd Bi Cd Cd Bi O F F O F F O O F O F O O O O O O O O O O O O O, ×1, 15.21, +10.8
Bi Cd Pb Cd Bi Cd Bi Bi Bi Cd Cd Bi F F F O F O O O F O F O O O O O O O O O O O O O, ×1, 15.17, +14.3
Pb Bi Bi Cd Cd Cd Bi Bi Bi Cd Cd Bi F F F O F O O O F F O O O O O O O O O O O O O O, ×1, 15.16, +18.6
Pb Bi Bi Cd Cd Cd Bi Bi Bi Cd Cd Bi F F F O F O O O F O O O O O O O O O O O F O O O, ×1, 15.15, +13.8

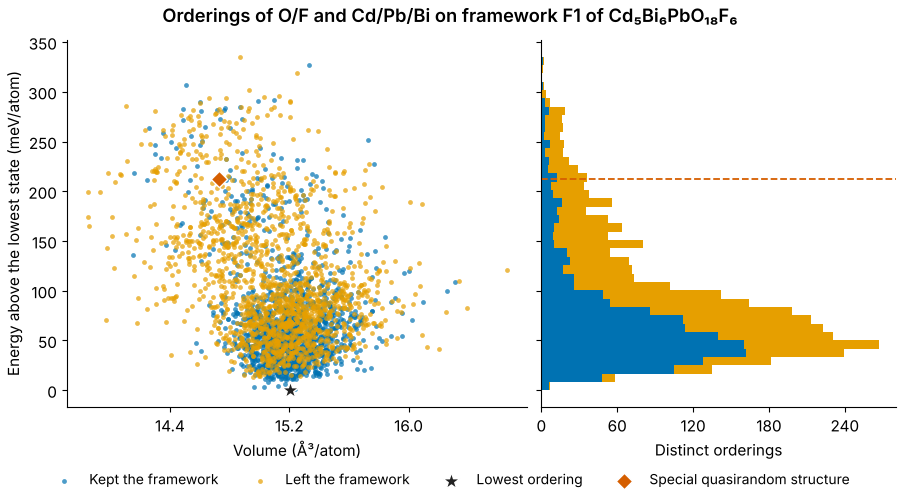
A sample of 3,047 orderings of O/F and Cd/Pb/Bi in the 36-atom cell of framework F1, weighted towards low energies, lies from 0.0 to +335.3 meV/atom once relaxed. The special quasirandom structure lies at +212.0. In 1,631 the atoms left the framework.
